# The vibrations of Zn3Ga8Co

Zn3Ga8Co is treated as an alloy, with no charges. These are the harmonic vibrations of its low states, in a learned interatomic potential.

## S1, at 0.0 meV/atom

Harmonic phonons, in a supercell of 60 atoms: the mean frequency is 3.88 THz and the highest 7.78 THz.
At Γ, in THz: 0.00 0.00 0.00 1.61 1.61 2.04 2.05 2.33 2.33 2.47 2.99 3.14 3.14 3.21 3.40 3.47 3.47 3.69 3.82 3.83 3.93 3.93 4.53 4.66 4.66 4.91 5.09 5.16 5.33 5.34 5.47 6.11 6.48 6.48 6.61 7.57
At the few wave vectors tested for instability, no mode lies below 0.3i THz.
The zero-point energy is 24.0 meV/atom. The vibrational free energy is -43.8 meV/atom at 300 K and -391.0 at 900 K, with entropies of 4.81 and 8.05 k per atom.

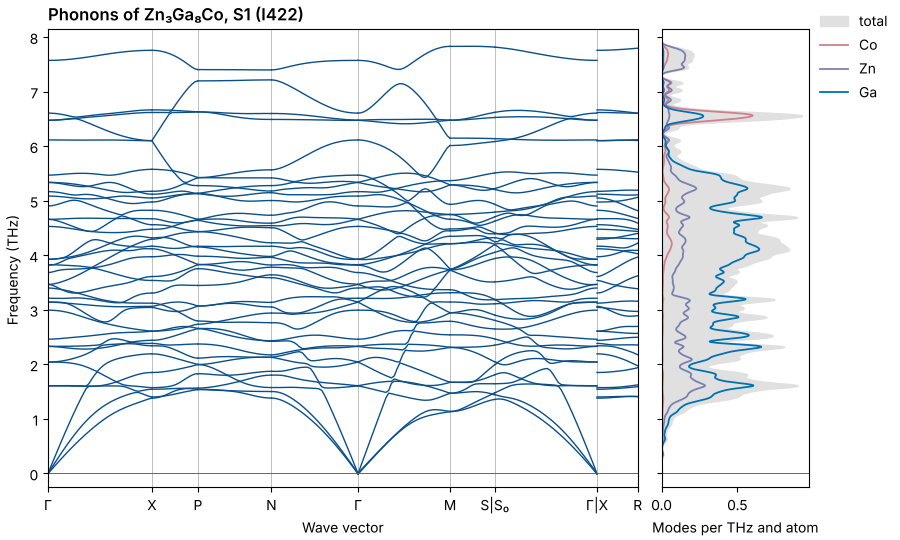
The phonon dispersion of S1, the lowest state, and its density of states by element, from finite displacements in a supercell of 768 atoms in the learned potential, with no splitting of longitudinal and transverse optical modes at Γ. No branch is imaginary. The top tenth of the frequency range, which ends near 7.8 THz, is 71% Zn and 22% Co by kinetic energy, and the lowest 15% of the modes are 65% Ga and 33% Zn.

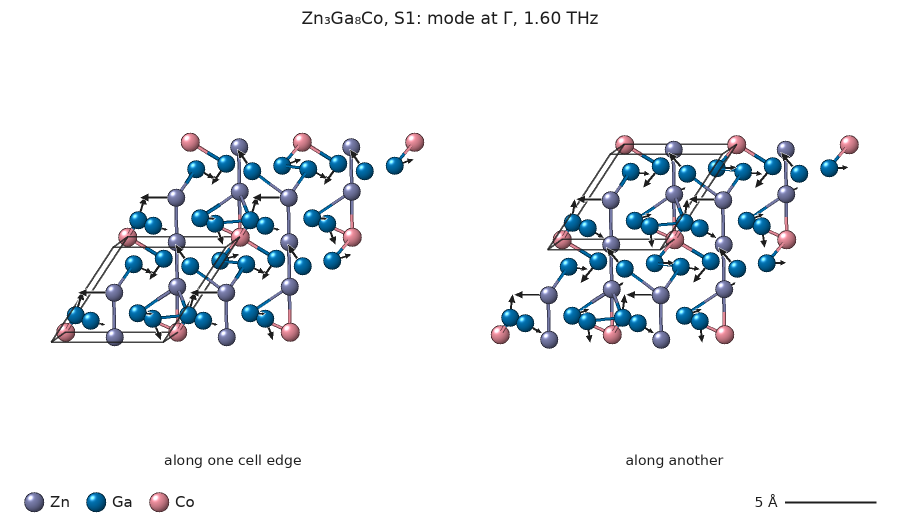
The lowest optical mode at Γ, in S1: 1.60 THz (54 cm⁻¹). By kinetic energy it is 62% Ga and 37% Zn. The arrows give the atoms' displacements, much enlarged and seen along two edges of the cell. Those under 15% of the largest are left out.

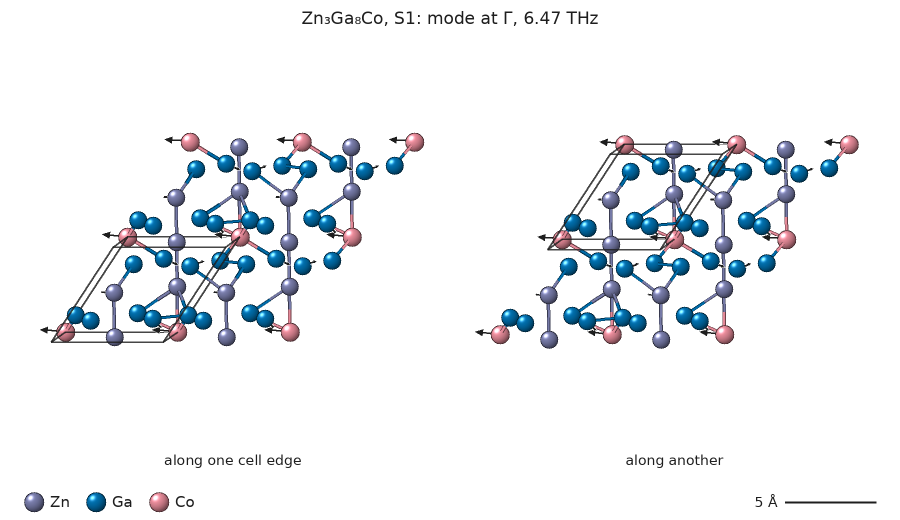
The mode at Γ in which Co carries most of the motion, in S1: 6.47 THz (216 cm⁻¹). By kinetic energy it is 61% Co and 35% Ga. The arrows give the atoms' displacements, much enlarged and seen along two edges of the cell. Those under 15% of the largest are left out.

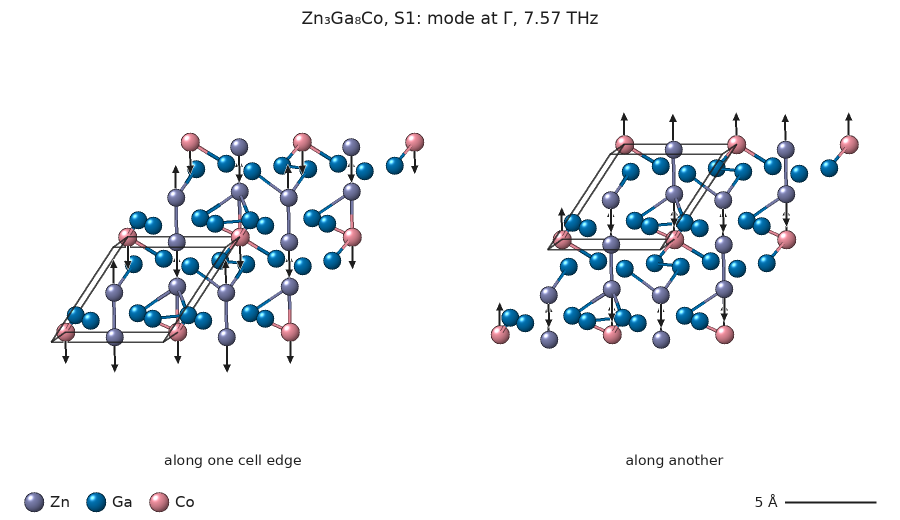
The highest mode at Γ, in S1: 7.57 THz (253 cm⁻¹). By kinetic energy it is 77% Zn and 20% Co. The arrows give the atoms' displacements, much enlarged and seen along two edges of the cell. Those under 15% of the largest are left out.

## S2, at +2.6 meV/atom

Harmonic phonons, in a supercell of 96 atoms: the mean frequency is 3.87 THz and the highest 7.85 THz.
At the few wave vectors tested for instability, no mode lies below 0.3i THz.
The zero-point energy is 24.0 meV/atom. The vibrational free energy is -44.1 meV/atom at 300 K and -391.7 at 900 K, with entropies of 4.82 and 8.06 k per atom.

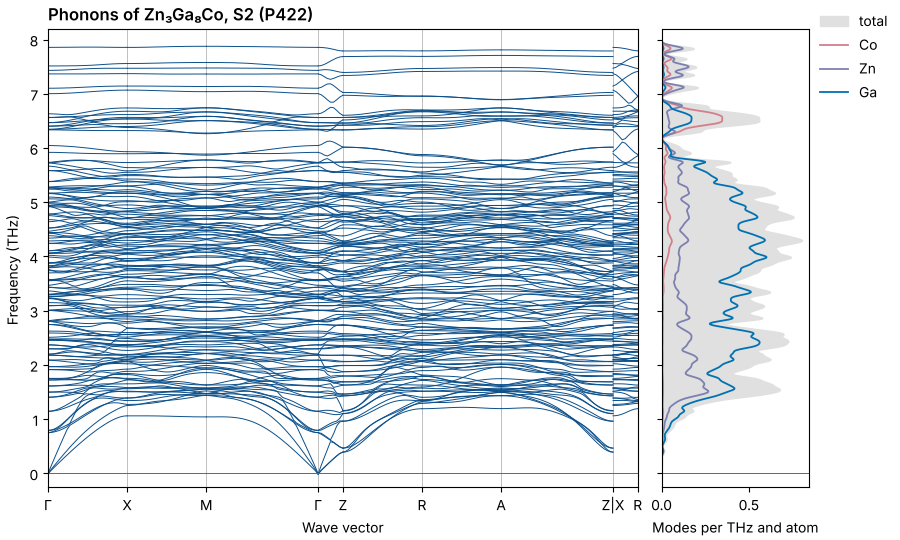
The phonon dispersion of S2, at +2.6 meV/atom, and its density of states by element, from finite displacements in a supercell of 1536 atoms in the learned potential, with no splitting of longitudinal and transverse optical modes at Γ. No branch is imaginary. The top tenth of the frequency range, which ends near 7.9 THz, is 67% Zn and 26% Co by kinetic energy, and the lowest 15% of the modes are 63% Ga and 35% Zn.

## S3, at +3.7 meV/atom

Harmonic phonons, in a supercell of 72 atoms: the mean frequency is 4.06 THz and the highest 8.80 THz.
At Γ, in THz: 0.00 0.00 0.00 0.71 1.06 1.09 1.22 1.27 1.44 1.48 1.60 1.62 1.77 1.84 1.89 1.94 2.18 2.23 2.24 2.35 2.39 2.49 2.61 2.67 2.99 3.05 3.13 3.14 3.23 3.29 3.35 3.49 3.56 3.63 3.69 3.89 4.01 4.03 4.04 4.14 4.14 4.29 4.35 4.38 4.42 4.46 4.91 4.93 5.04 5.17 5.20 5.24 5.32 5.34 5.50 5.52 5.76 5.80 5.86 5.96 6.10 6.46 6.56 6.58 7.07 7.43 7.60 7.69 8.01 8.42 8.48 8.76
At the few wave vectors tested for instability, no mode lies below 0.3i THz.
The zero-point energy is 25.2 meV/atom. The vibrational free energy is -43.7 meV/atom at 300 K and -391.2 at 900 K, with entropies of 4.82 and 8.06 k per atom.

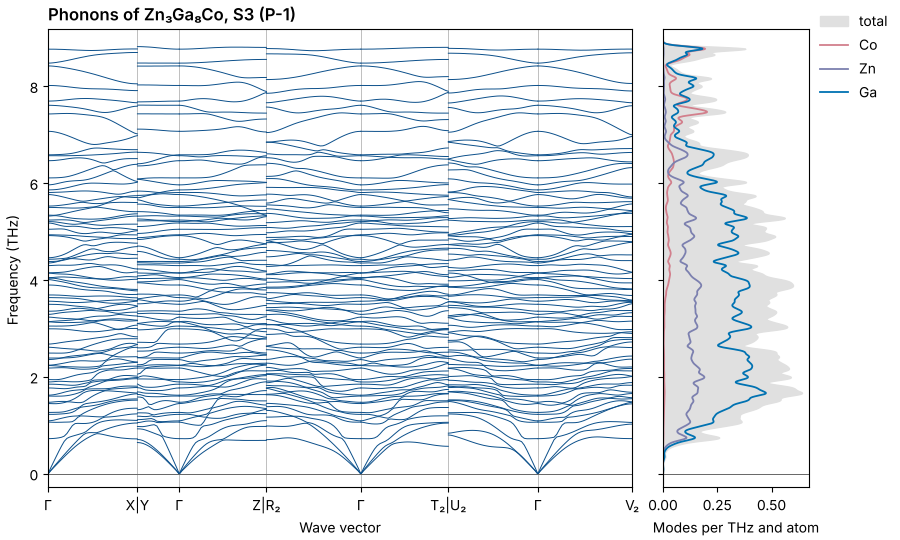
The phonon dispersion of S3, at +3.7 meV/atom, and its density of states by element, from finite displacements in a supercell of 768 atoms in the learned potential, with no splitting of longitudinal and transverse optical modes at Γ. No branch is imaginary. The top tenth of the frequency range, which ends near 8.8 THz, is 58% Ga and 40% Co by kinetic energy, and the lowest 15% of the modes are 69% Ga and 30% Zn.
